# Absorption with the atoms in motion: AgB3PbF12, polymorph S1

The nominal charges in AgB3PbF12 are Ag +1, B +3, Pb +2 and F -1.

## Absorption with the atoms in motion, of AgB3PbF12 in polymorph S1

Structure: S1 (P21), 34 atoms

Displacing a supercell's atoms lets light drive transitions that the static crystal forbids, by momentum or by symmetry, and it shifts and smears the allowed ones. So the independent-particle spectrum of the main supercell of 102 atoms, from the calculation of the gap against temperature, is compared at rest and as displaced for 300 K. Each is VASP's, in r²SCAN+rVV10 at the held density, on a 2×2×2 mesh of 4 distinct wave vectors, with Gaussians of 0.1 eV. It is used up to 8.43 eV, within which the empty bands cover every transition. The density comes from one wave vector and the mesh need not have the crystal's symmetry, so directions that should be alike can differ a little.

### At rest

The least gap on the mesh is 4.4266 eV. VASP printed these diagonal components:

```
  frequency dependent IMAGINARY DIELECTRIC FUNCTION (independent particle, no local field effects) density-density
     E(ev)      X         Y         Z
    3.000000    0.000000    0.000000    0.000000
    3.100000    0.000000    0.000000    0.000000
    3.200000    0.000000    0.000000    0.000000
    3.300000    0.000000    0.000000    0.000000
    3.400000    0.000000    0.000000    0.000000
    3.500000    0.000000    0.000000    0.000000
    3.600000    0.000000    0.000000    0.000000
    3.700000    0.000000    0.000000    0.000000
    3.800000    0.000000    0.000000    0.000000
    3.900000    0.000000    0.000000    0.000000
    4.000000    0.000000    0.000000    0.000000
    4.100000    0.000000    0.000000    0.000000
    4.200000    0.000001    0.000003    0.000017
    4.300000    0.000094    0.000140    0.000618
    4.400000    0.002519    0.001446    0.003407
    4.500000    0.011243    0.005539    0.006857
    4.600000    0.014770    0.013800    0.022052
    4.700000    0.026739    0.026428    0.023326
    4.800000    0.015782    0.011203    0.004981
    4.900000    0.008274    0.005523    0.007305
    5.000000    0.036921    0.039184    0.043273
    5.100000    0.073401    0.070244    0.065141
    5.200000    0.041483    0.032990    0.021865
    5.300000    0.009398    0.011377    0.002877
    5.400000    0.021005    0.004892    0.003750
    5.500000    0.079233    0.011721    0.014584
    5.600000    0.108282    0.071700    0.064487
    5.700000    0.076259    0.117150    0.090375
    5.800000    0.095802    0.043640    0.028777
    5.900000    0.096222    0.006112    0.003692
    6.000000    0.123838    0.024941    0.026570
    6.100000    0.198289    0.093463    0.112277
    6.200000    0.232636    0.210322    0.227895
    6.300000    0.321047    0.302340    0.261379
    6.400000    0.285264    0.246509    0.170698
    6.500000    0.148654    0.190682    0.101905
    6.600000    0.242828    0.184501    0.134939
    6.700000    0.452614    0.195710    0.192758
    6.800000    0.310556    0.141404    0.130824
    6.900000    0.228440    0.105837    0.069359
    7.000000    0.161892    0.132724    0.071769
    7.100000    0.169644    0.163619    0.116522
    7.200000    0.299984    0.222089    0.189530
    7.300000    0.476042    0.290941    0.248224
    7.400000    0.321332    0.376652    0.342895
    7.500000    0.260885    0.452015    0.460310
    7.600000    0.371889    0.484191    0.467164
    7.700000    1.080855    1.109473    1.015257
    7.800000    2.019472    2.419659    2.057411
    7.900000    2.122529    4.114970    3.431437
    8.000000    1.464794    5.331099    4.431951
    8.100000    1.090113    5.639326    4.626206
    8.200000    1.210472    2.739626    2.969339
    8.300000    2.974194    1.215550    2.273420
    8.400000    4.556923    0.862381    2.129392
```

### At 300 K, pattern 1, forward

The least gap on the mesh is 3.8805 eV. VASP printed these diagonal components:

```
  frequency dependent IMAGINARY DIELECTRIC FUNCTION (independent particle, no local field effects) density-density
     E(ev)      X         Y         Z
    3.000000    0.000000    0.000000    0.000000
    3.100000    0.000000    0.000000    0.000000
    3.200000    0.000000    0.000000    0.000000
    3.300000    0.000000    0.000000    0.000000
    3.400000    0.000000    0.000000    0.000000
    3.500000    0.000000    0.000000    0.000000
    3.600000    0.000000    0.000000    0.000000
    3.700000    0.000015    0.000059    0.000015
    3.800000    0.000266    0.001316    0.000252
    3.900000    0.000969    0.005761    0.000866
    4.000000    0.001271    0.005866    0.001799
    4.100000    0.000997    0.003079    0.005360
    4.200000    0.004487    0.004193    0.004864
    4.300000    0.047340    0.017462    0.006800
    4.400000    0.179938    0.039204    0.025538
    4.500000    0.173489    0.035315    0.036977
    4.600000    0.075197    0.018138    0.029575
    4.700000    0.045076    0.010345    0.017373
    4.800000    0.055564    0.026024    0.048175
    4.900000    0.075772    0.051537    0.068884
    5.000000    0.066499    0.056102    0.055618
    5.100000    0.047758    0.049581    0.040403
    5.200000    0.046325    0.047942    0.038615
    5.300000    0.081894    0.072192    0.077080
    5.400000    0.111979    0.080714    0.119874
    5.500000    0.121272    0.090299    0.111914
    5.600000    0.136906    0.122610    0.109757
    5.700000    0.127534    0.144053    0.110455
    5.800000    0.174763    0.185656    0.147554
    5.900000    0.188113    0.169476    0.141296
    6.000000    0.175208    0.170667    0.166253
    6.100000    0.171733    0.157516    0.197095
    6.200000    0.210685    0.198638    0.201021
    6.300000    0.308370    0.222603    0.207533
    6.400000    0.361394    0.236267    0.250124
    6.500000    0.353312    0.301920    0.286146
    6.600000    0.338165    0.321058    0.266680
    6.700000    0.381654    0.356153    0.277653
    6.800000    0.390686    0.394590    0.310379
    6.900000    0.447034    0.533593    0.410261
    7.000000    0.522453    0.778222    0.562109
    7.100000    0.654279    1.024089    0.657429
    7.200000    0.798496    1.359066    0.776639
    7.300000    0.794486    1.296156    1.052830
    7.400000    0.853901    1.306055    1.461746
    7.500000    1.123220    1.344365    2.230401
    7.600000    1.261242    1.400761    2.309555
    7.700000    1.337206    1.858282    2.410237
    7.800000    1.397431    2.548188    2.776653
    7.900000    1.697857    2.872738    2.563907
    8.000000    1.742962    2.003814    1.914634
    8.100000    1.815801    1.544556    1.645433
    8.200000    2.552745    1.937586    1.555229
    8.300000    2.666485    2.097153    1.600163
    8.400000    2.454837    1.592381    1.530135
```

### At 300 K, pattern 1, reversed

The least gap on the mesh is 3.5830 eV. VASP printed these diagonal components:

```
  frequency dependent IMAGINARY DIELECTRIC FUNCTION (independent particle, no local field effects) density-density
     E(ev)      X         Y         Z
    3.000000    0.000000    0.000000    0.000000
    3.100000    0.000000    0.000000    0.000000
    3.200000    0.000000    0.000000    0.000000
    3.300000    0.000000    0.000000    0.000000
    3.400000    0.000044    0.000006    0.000026
    3.500000    0.000708    0.000128    0.000401
    3.600000    0.001880    0.000611    0.000953
    3.700000    0.001090    0.000631    0.000459
    3.800000    0.000489    0.000445    0.000565
    3.900000    0.005859    0.005895    0.006752
    4.000000    0.015717    0.017673    0.016415
    4.100000    0.008436    0.012409    0.013796
    4.200000    0.006358    0.005420    0.008404
    4.300000    0.028698    0.014323    0.011852
    4.400000    0.044544    0.021656    0.014264
    4.500000    0.019622    0.016718    0.012608
    4.600000    0.028016    0.026604    0.016907
    4.700000    0.068962    0.039754    0.042893
    4.800000    0.060069    0.035341    0.050731
    4.900000    0.051265    0.023721    0.025265
    5.000000    0.095490    0.022840    0.023509
    5.100000    0.109053    0.026781    0.041722
    5.200000    0.077490    0.023880    0.034252
    5.300000    0.070862    0.033760    0.033562
    5.400000    0.081382    0.064340    0.052685
    5.500000    0.095547    0.061624    0.051562
    5.600000    0.098823    0.053469    0.064978
    5.700000    0.117832    0.089900    0.102643
    5.800000    0.157729    0.150141    0.132190
    5.900000    0.163615    0.161705    0.121805
    6.000000    0.177969    0.154448    0.094480
    6.100000    0.231256    0.142419    0.094094
    6.200000    0.232377    0.166238    0.123097
    6.300000    0.208044    0.194414    0.156200
    6.400000    0.241369    0.171066    0.157446
    6.500000    0.354781    0.205974    0.155060
    6.600000    0.368963    0.302115    0.192776
    6.700000    0.330704    0.301137    0.211811
    6.800000    0.316840    0.234606    0.188075
    6.900000    0.371442    0.289022    0.205144
    7.000000    0.444795    0.352782    0.245833
    7.100000    0.467938    0.366745    0.315042
    7.200000    0.632755    0.417996    0.371095
    7.300000    0.827182    0.612392    0.425532
    7.400000    1.159859    0.931335    0.530739
    7.500000    1.589248    1.297935    0.791988
    7.600000    1.441500    1.505328    1.464434
    7.700000    1.470529    1.902798    2.217469
    7.800000    2.384744    2.293123    2.537925
    7.900000    3.403619    2.653330    2.897524
    8.000000    2.935968    2.888046    3.807362
    8.100000    2.264519    2.700172    3.310454
    8.200000    1.816798    2.551578    2.406095
    8.300000    1.677680    2.572758    1.883881
    8.400000    1.807000    2.125180    1.516247
```

### At 300 K, pattern 2, forward

The least gap on the mesh is 4.1600 eV. VASP printed these diagonal components:

```
  frequency dependent IMAGINARY DIELECTRIC FUNCTION (independent particle, no local field effects) density-density
     E(ev)      X         Y         Z
    3.000000    0.000000    0.000000    0.000000
    3.100000    0.000000    0.000000    0.000000
    3.200000    0.000000    0.000000    0.000000
    3.300000    0.000000    0.000000    0.000000
    3.400000    0.000000    0.000000    0.000000
    3.500000    0.000000    0.000000    0.000000
    3.600000    0.000000    0.000000    0.000000
    3.700000    0.000000    0.000000    0.000000
    3.800000    0.000000    0.000000    0.000000
    3.900000    0.000000    0.000000    0.000001
    4.000000    0.000033    0.000009    0.000075
    4.100000    0.000714    0.000125    0.000781
    4.200000    0.007526    0.001020    0.002218
    4.300000    0.026116    0.004631    0.006741
    4.400000    0.049783    0.007695    0.010888
    4.500000    0.072846    0.013496    0.018176
    4.600000    0.069493    0.018909    0.019901
    4.700000    0.081803    0.015989    0.024660
    4.800000    0.090870    0.025708    0.036349
    4.900000    0.111235    0.046544    0.047305
    5.000000    0.093388    0.050680    0.046552
    5.100000    0.056035    0.028389    0.032485
    5.200000    0.055321    0.035604    0.035654
    5.300000    0.065427    0.051249    0.036835
    5.400000    0.090188    0.070228    0.052015
    5.500000    0.085476    0.070541    0.060963
    5.600000    0.100418    0.100268    0.092203
    5.700000    0.122609    0.160460    0.101264
    5.800000    0.135829    0.182258    0.133413
    5.900000    0.118499    0.152191    0.149038
    6.000000    0.143525    0.197772    0.169036
    6.100000    0.199956    0.239854    0.206837
    6.200000    0.264813    0.261606    0.227633
    6.300000    0.226008    0.232808    0.207566
    6.400000    0.212517    0.204661    0.210525
    6.500000    0.243427    0.210117    0.220965
    6.600000    0.299477    0.248577    0.231560
    6.700000    0.317079    0.268353    0.218596
    6.800000    0.320365    0.294148    0.232051
    6.900000    0.344478    0.342896    0.251120
    7.000000    0.391320    0.393514    0.275301
    7.100000    0.595864    0.458304    0.405384
    7.200000    0.799551    0.642298    0.596781
    7.300000    0.884456    1.007062    0.804698
    7.400000    1.040586    1.996769    1.154152
    7.500000    1.143197    2.781609    1.518499
    7.600000    1.244031    2.461166    1.885141
    7.700000    1.317247    3.092316    2.150986
    7.800000    1.277227    3.456429    2.576517
    7.900000    1.116836    2.268983    2.873836
    8.000000    1.048860    1.625816    2.055616
    8.100000    1.550942    1.432335    1.846742
    8.200000    2.048464    1.394557    1.968635
    8.300000    2.312278    1.351911    1.856708
    8.400000    2.703825    1.370156    1.777085
```

### At 300 K, pattern 2, reversed

The least gap on the mesh is 3.7745 eV. VASP printed these diagonal components:

```
  frequency dependent IMAGINARY DIELECTRIC FUNCTION (independent particle, no local field effects) density-density
     E(ev)      X         Y         Z
    3.000000    0.000000    0.000000    0.000000
    3.100000    0.000000    0.000000    0.000000
    3.200000    0.000000    0.000000    0.000000
    3.300000    0.000000    0.000000    0.000000
    3.400000    0.000000    0.000000    0.000000
    3.500000    0.000002    0.000001    0.000000
    3.600000    0.000195    0.000103    0.000003
    3.700000    0.002432    0.001269    0.000031
    3.800000    0.004994    0.002736    0.000054
    3.900000    0.013103    0.009145    0.000076
    4.000000    0.027223    0.020067    0.000725
    4.100000    0.011221    0.008725    0.002336
    4.200000    0.010212    0.003760    0.005254
    4.300000    0.039638    0.017966    0.015428
    4.400000    0.061128    0.030896    0.016508
    4.500000    0.045490    0.014910    0.015276
    4.600000    0.033713    0.018378    0.018990
    4.700000    0.034812    0.034905    0.023752
    4.800000    0.043037    0.034719    0.028472
    4.900000    0.060697    0.029332    0.022527
    5.000000    0.041546    0.031559    0.017558
    5.100000    0.037441    0.044023    0.037907
    5.200000    0.050389    0.053760    0.059154
    5.300000    0.058722    0.055255    0.046374
    5.400000    0.064139    0.042540    0.042305
    5.500000    0.081544    0.046404    0.045933
    5.600000    0.108017    0.069281    0.069833
    5.700000    0.111516    0.092131    0.087509
    5.800000    0.141035    0.102352    0.081695
    5.900000    0.166317    0.136804    0.107502
    6.000000    0.163492    0.143047    0.126126
    6.100000    0.171899    0.155751    0.136254
    6.200000    0.194103    0.185453    0.158118
    6.300000    0.238764    0.230137    0.176133
    6.400000    0.264690    0.212409    0.168528
    6.500000    0.287327    0.207128    0.201607
    6.600000    0.265124    0.223540    0.228212
    6.700000    0.280333    0.230890    0.258681
    6.800000    0.319888    0.242368    0.292728
    6.900000    0.376302    0.283414    0.262528
    7.000000    0.428398    0.307939    0.257150
    7.100000    0.485124    0.354670    0.271587
    7.200000    0.637744    0.473745    0.327122
    7.300000    0.731213    0.650718    0.468626
    7.400000    0.816991    0.854785    0.719420
    7.500000    1.134349    1.062513    1.013658
    7.600000    1.616138    1.609065    1.725456
    7.700000    2.043847    2.265819    2.539175
    7.800000    2.072692    2.136529    2.780524
    7.900000    1.852797    1.955373    2.627807
    8.000000    2.037355    2.035807    2.575930
    8.100000    2.240546    2.301549    2.536602
    8.200000    2.335597    2.554744    2.711216
    8.300000    2.356363    2.297722    2.418033
    8.400000    2.772753    2.233345    1.937308
```

### The onset and the weight

VASP's data file has the same curves more finely. Averaged over the three directions, over steps of 0.02 eV, and over each pair of arrangements, they are:

```
E (eV), at rest, pattern 1, pattern 2
3.46 0.0000 0.0001 0.0000
3.48 0.0000 0.0001 0.0000
3.50 0.0000 0.0002 0.0000
3.52 0.0000 0.0003 0.0000
3.54 0.0000 0.0004 0.0000
3.56 0.0000 0.0005 0.0000
3.58 0.0000 0.0005 0.0000
3.60 0.0000 0.0006 0.0000
3.62 0.0000 0.0006 0.0001
3.64 0.0000 0.0006 0.0002
3.66 0.0000 0.0005 0.0003
3.68 0.0000 0.0004 0.0004
3.70 0.0000 0.0004 0.0006
3.72 0.0000 0.0003 0.0008
3.74 0.0000 0.0003 0.0010
3.76 0.0000 0.0003 0.0011
3.78 0.0000 0.0004 0.0012
3.80 0.0000 0.0006 0.0013
3.82 0.0000 0.0009 0.0014
3.84 0.0000 0.0014 0.0016
3.86 0.0000 0.0022 0.0021
3.88 0.0000 0.0031 0.0028
3.90 0.0000 0.0044 0.0037
3.92 0.0000 0.0057 0.0049
3.94 0.0000 0.0071 0.0061
3.96 0.0000 0.0084 0.0071
3.98 0.0000 0.0093 0.0078
4.00 0.0000 0.0098 0.0080
4.02 0.0000 0.0098 0.0077
4.04 0.0000 0.0095 0.0069
4.06 0.0000 0.0089 0.0060
4.08 0.0000 0.0081 0.0049
4.10 0.0000 0.0074 0.0040
4.12 0.0000 0.0066 0.0034
4.14 0.0000 0.0059 0.0031
4.16 0.0000 0.0055 0.0032
4.18 0.0000 0.0053 0.0039
4.20 0.0000 0.0057 0.0050
4.22 0.0000 0.0067 0.0068
4.24 0.0000 0.0086 0.0091
4.26 0.0001 0.0116 0.0119
4.28 0.0002 0.0158 0.0151
4.30 0.0003 0.0212 0.0184
4.32 0.0005 0.0276 0.0217
4.34 0.0008 0.0347 0.0245
4.36 0.0012 0.0419 0.0269
4.38 0.0018 0.0487 0.0285
4.40 0.0025 0.0541 0.0295
4.42 0.0033 0.0575 0.0299
4.44 0.0043 0.0585 0.0300
4.46 0.0054 0.0571 0.0300
4.48 0.0066 0.0537 0.0300
4.50 0.0079 0.0491 0.0300
4.52 0.0092 0.0441 0.0300
4.54 0.0107 0.0396 0.0299
4.56 0.0124 0.0360 0.0298
4.58 0.0144 0.0337 0.0297
4.60 0.0169 0.0325 0.0299
4.62 0.0196 0.0323 0.0305
4.64 0.0222 0.0328 0.0315
4.66 0.0243 0.0340 0.0328
4.68 0.0255 0.0356 0.0344
4.70 0.0254 0.0374 0.0360
4.72 0.0240 0.0394 0.0375
4.74 0.0214 0.0414 0.0390
4.76 0.0179 0.0432 0.0403
4.78 0.0142 0.0448 0.0417
4.80 0.0107 0.0460 0.0432
4.82 0.0079 0.0468 0.0450
4.84 0.0059 0.0475 0.0471
4.86 0.0051 0.0481 0.0493
4.88 0.0055 0.0487 0.0513
4.90 0.0071 0.0494 0.0529
4.92 0.0103 0.0502 0.0536
4.94 0.0151 0.0509 0.0534
4.96 0.0217 0.0517 0.0520
4.98 0.0301 0.0526 0.0497
5.00 0.0398 0.0533 0.0469
5.02 0.0499 0.0540 0.0439
5.04 0.0591 0.0544 0.0413
5.06 0.0660 0.0544 0.0396
5.08 0.0696 0.0538 0.0389
5.10 0.0694 0.0525 0.0394
5.12 0.0654 0.0507 0.0409
5.14 0.0585 0.0487 0.0429
5.16 0.0499 0.0467 0.0450
5.18 0.0408 0.0453 0.0469
5.20 0.0322 0.0448 0.0483
5.22 0.0246 0.0457 0.0492
5.24 0.0185 0.0479 0.0498
5.26 0.0138 0.0514 0.0503
5.28 0.0103 0.0561 0.0511
5.30 0.0080 0.0616 0.0523
5.32 0.0066 0.0674 0.0540
5.34 0.0061 0.0731 0.0559
5.36 0.0065 0.0782 0.0578
5.38 0.0078 0.0823 0.0593
5.40 0.0099 0.0851 0.0602
5.42 0.0130 0.0867 0.0607
5.44 0.0171 0.0875 0.0609
5.46 0.0222 0.0878 0.0615
5.48 0.0282 0.0881 0.0628
5.50 0.0352 0.0887 0.0652
5.52 0.0431 0.0900 0.0689
5.54 0.0518 0.0917 0.0736
5.56 0.0613 0.0937 0.0790
5.58 0.0714 0.0958 0.0846
5.60 0.0814 0.0978 0.0900
5.62 0.0903 0.0996 0.0949
5.64 0.0969 0.1018 0.0995
5.66 0.1000 0.1048 0.1038
5.68 0.0991 0.1092 0.1082
5.70 0.0944 0.1155 0.1126
5.72 0.0870 0.1236 0.1169
5.74 0.0783 0.1329 0.1210
5.76 0.0698 0.1425 0.1245
5.78 0.0623 0.1512 0.1273
5.80 0.0561 0.1578 0.1294
5.82 0.0511 0.1619 0.1310
5.84 0.0466 0.1633 0.1325
5.86 0.0425 0.1625 0.1341
5.88 0.0386 0.1603 0.1360
5.90 0.0354 0.1577 0.1384
5.92 0.0339 0.1554 0.1413
5.94 0.0350 0.1541 0.1446
5.96 0.0393 0.1540 0.1484
5.98 0.0472 0.1549 0.1526
6.00 0.0586 0.1565 0.1572
6.02 0.0727 0.1585 0.1622
6.04 0.0883 0.1606 0.1675
6.06 0.1043 0.1624 0.1730
6.08 0.1198 0.1640 0.1789
6.10 0.1347 0.1657 0.1851
6.12 0.1491 0.1680 0.1916
6.14 0.1643 0.1714 0.1983
6.16 0.1814 0.1760 0.2048
6.18 0.2013 0.1819 0.2106
6.20 0.2237 0.1887 0.2152
6.22 0.2468 0.1959 0.2184
6.24 0.2678 0.2026 0.2200
6.26 0.2839 0.2084 0.2204
6.28 0.2930 0.2129 0.2198
6.30 0.2945 0.2161 0.2185
6.32 0.2895 0.2187 0.2169
6.34 0.2798 0.2213 0.2152
6.36 0.2668 0.2247 0.2136
6.38 0.2515 0.2297 0.2125
6.40 0.2340 0.2364 0.2123
6.42 0.2148 0.2445 0.2132
6.44 0.1946 0.2535 0.2154
6.46 0.1752 0.2622 0.2189
6.48 0.1589 0.2699 0.2233
6.50 0.1475 0.2761 0.2284
6.52 0.1425 0.2809 0.2337
6.54 0.1443 0.2848 0.2387
6.56 0.1530 0.2887 0.2430
6.58 0.1678 0.2931 0.2466
6.60 0.1876 0.2983 0.2494
6.62 0.2108 0.3037 0.2517
6.64 0.2349 0.3083 0.2538
6.66 0.2567 0.3111 0.2561
6.68 0.2726 0.3116 0.2589
6.70 0.2797 0.3098 0.2624
6.72 0.2763 0.3066 0.2664
6.74 0.2631 0.3033 0.2707
6.76 0.2424 0.3014 0.2751
6.78 0.2182 0.3021 0.2794
6.80 0.1945 0.3061 0.2836
6.82 0.1740 0.3137 0.2878
6.84 0.1583 0.3248 0.2925
6.86 0.1472 0.3392 0.2977
6.88 0.1398 0.3565 0.3037
6.90 0.1346 0.3762 0.3101
6.92 0.1307 0.3978 0.3166
6.94 0.1274 0.4204 0.3227
6.96 0.1247 0.4429 0.3286
6.98 0.1228 0.4644 0.3349
7.00 0.1222 0.4843 0.3424
7.02 0.1234 0.5024 0.3524
7.04 0.1266 0.5198 0.3658
7.06 0.1320 0.5377 0.3830
7.08 0.1399 0.5577 0.4041
7.10 0.1501 0.5811 0.4287
7.12 0.1626 0.6082 0.4559
7.14 0.1775 0.6380 0.4852
7.16 0.1947 0.6688 0.5159
7.18 0.2147 0.6986 0.5475
7.20 0.2373 0.7258 0.5795
7.22 0.2620 0.7496 0.6119
7.24 0.2870 0.7708 0.6448
7.26 0.3098 0.7907 0.6791
7.28 0.3274 0.8115 0.7161
7.30 0.3379 0.8350 0.7583
7.32 0.3415 0.8629 0.8079
7.34 0.3403 0.8964 0.8671
7.36 0.3385 0.9365 0.9364
7.38 0.3400 0.9845 1.0143
7.40 0.3473 1.0412 1.0971
7.42 0.3599 1.1065 1.1798
7.44 0.3746 1.1790 1.2576
7.46 0.3868 1.2549 1.3270
7.48 0.3926 1.3290 1.3877
7.50 0.3907 1.3954 1.4422
7.52 0.3836 1.4495 1.4944
7.54 0.3774 1.4896 1.5491
7.56 0.3800 1.5180 1.6098
7.58 0.3996 1.5404 1.6789
7.60 0.4428 1.5644 1.7574
7.62 0.5134 1.5973 1.8451
7.64 0.6128 1.6440 1.9405
7.66 0.7402 1.7059 2.0407
7.68 0.8935 1.7814 2.1408
7.70 1.0698 1.8664 2.2340
7.72 1.2653 1.9567 2.3127
7.74 1.4763 2.0489 2.3698
7.76 1.6990 2.1410 2.4006
7.78 1.9298 2.2324 2.4038
7.80 2.1656 2.3229 2.3821
7.82 2.4026 2.4119 2.3412
7.84 2.6350 2.4970 2.2884
7.86 2.8547 2.5740 2.2303
7.88 3.0525 2.6370 2.1721
7.90 3.2209 2.6799 2.1161
7.92 3.3577 2.6983 2.0632
7.94 3.4676 2.6908 2.0134
7.96 3.5611 2.6598 1.9675
7.98 3.6505 2.6102 1.9276
8.00 3.7427 2.5484 1.8974
8.02 3.8341 2.4799 1.8810
8.04 3.9086 2.4091 1.8817
8.06 3.9408 2.3391 1.9008
8.08 3.9038 2.2729 1.9368
8.10 3.7794 2.2142 1.9851
8.12 3.5648 2.1673 2.0388
8.14 3.2756 2.1361 2.0899
8.16 2.9429 2.1224 2.1310
8.18 2.6075 2.1246 2.1575
8.20 2.3113 2.1368 2.1680
8.22 2.0902 2.1507 2.1643
8.24 1.9673 2.1573 2.1508
8.26 1.9486 2.1495 2.1326
8.28 2.0213 2.1241 2.1143
8.30 2.1558 2.0823 2.0992
8.32 2.3126 2.0287 2.0896
8.34 2.4510 1.9704 2.0869
8.36 2.5392 1.9151 2.0922
8.38 2.5598 1.8695 2.1072
8.40 2.5128 1.8388 2.1332
```

Each is summed from zero, a row standing for 0.01 eV on either side, and the table gives the photon energy by which the area reaches each value. Areas are used since the mesh leaves spikes in the curve itself.

| Area under ε₂ from zero (eV) | Reached at rest by (eV) | At 300 K, pattern 1 (eV) | At 300 K, pattern 2 (eV) | Shift (meV) |
| --- | --- | --- | --- | --- |
| 0.01 | 5.029 | 4.444 | 4.548 | −533 ± 52 |
| 0.03 | 5.598 | 4.913 | 5.028 | −628 ± 57 |
| 0.1 | 6.266 | 5.803 | 5.918 | −406 ± 58 |
| 0.3 | 7.270 | 6.724 | 6.830 | −493 ± 53 |
| 1 | 7.923 | 7.625 | 7.660 | −280 ± 18 |

The area in each window, in eV, shows how the motion changes the absorption there.

| Window (eV) | At rest | At 300 K |
| --- | --- | --- |
| 3.5 to 4.0 | 0.0000 | 0.0010 ± 0.0001 |
| 4.0 to 4.5 | 0.0006 | 0.0098 ± 0.0022 |
| 4.5 to 5.0 | 0.0080 | 0.0208 ± 0.0006 |
| 5.0 to 5.5 | 0.0158 | 0.0284 ± 0.0031 |
| 5.5 to 6.0 | 0.0312 | 0.0616 ± 0.0035 |
| 6.0 to 6.5 | 0.0999 | 0.1023 ± 0.0001 |
| 6.5 to 7.0 | 0.0928 | 0.1528 ± 0.0138 |
| 7.0 to 7.5 | 0.1332 | 0.3922 ± 0.0183 |
| 7.5 to 8.0 | 0.8924 | 1.0324 ± 0.0134 |

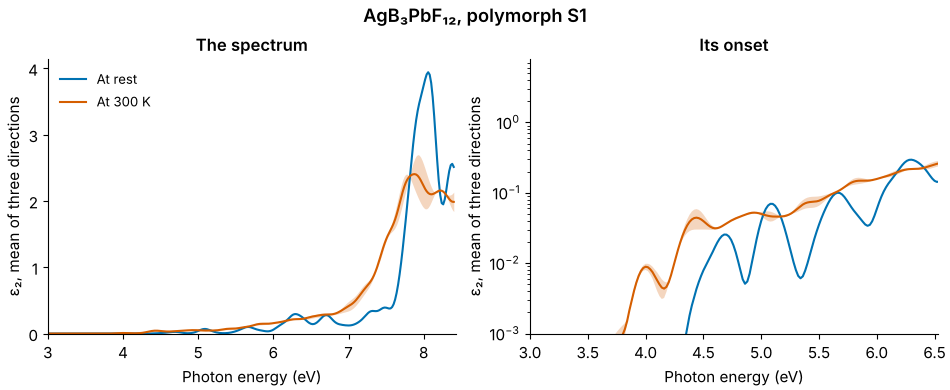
The imaginary part of the permittivity in a supercell of 102 atoms, at rest and displaced as at 300 K, on a linear and a logarithmic scale. The shading spans the two pairs of arrangements. Both curves have the same Gaussian smearing of 0.1 eV.

### Limits

The mesh's least gap at rest is 4.43 eV, against 4.40 eV at the wave vectors where the gap's shift is followed. A mesh this coarse can leave false peaks in either curve, and no finer one was tried.

The smallest areas can follow the smearing's tail and each arrangement's outermost levels, whose least gaps on the mesh are 3.88, 3.58, 4.16 and 3.77 eV. Those depend on the supercell's size, so these shifts aren't the gap's.

Electrons and holes don't interact, the gap is that of r²SCAN+rVV10, and spin–orbit coupling, thermal expansion and polar waves longer than the supercell are left out.

The bars are half the difference between two pairs of arrangements, and at least one in the last digit. They cover sampling alone, and two pairs can agree by chance.

The displacements are those of PET-MAD's harmonic phonons, and DFT's restoring work on them is 1.43 times the harmonic one.

### Wall time and hardware

VASP, r²SCAN+rVV10, self-consistent density and optical spectrum of a supercell of 102 atoms: a median of 14 min of wall time each (6 to 22 over 5 runs, to the nearest minute), on 60 virtual x86-64 CPUs of shared hosts, with one rank on each or on every other one
